# Charges and bonding: Zr2Si3Se9O, polymorph S1

The nominal charges in Zr2Si3Se9O are Zr +4, Si +4, Se -2 and O -2.

It is one ordered structure, in space group Cm.

Bader's analysis divides space at the surfaces across which the electron density has no gradient, so that each nucleus has a basin. The basins were found in the density of all electrons, rebuilt from the projector-augmented waves, with the weights of Yu and Trinkle in critic2. The smooth valence density was then added up in them, since a grid can't resolve the cusps at the nuclei.

The cell has 45 atoms, and these vectors in Å, which fix the axes x, y and z and all fractional coordinates: a₁ = (0.0000, -3.5829, 0.0000); a₂ = (-15.0274, 1.7915, 0.0205); a₃ = (0.5117, 0.0000, -21.7237). The density is that of r²SCAN+rVV10 in VASP at 600 eV, on a 5×1×1 mesh of k-points, and is tabulated on a grid of 54×240×320 points.

```
       N       E                     dE             d eps       ncg     rms          rms(c)
DAV:   1    -0.675083884681E+03   -0.67508E+03   -0.13037E+01  1448   0.113E+01    0.570E+00
DAV:   2    -0.674647978034E+03    0.43591E+00   -0.92353E-01  1560   0.388E+00    0.353E+00
DAV:   3    -0.674655469139E+03   -0.74911E-02   -0.57085E-01  1584   0.193E+00    0.133E+00
DAV:   4    -0.674652330085E+03    0.31391E-02   -0.67815E-02  1736   0.110E+00    0.354E-01
DAV:   5    -0.674652338208E+03   -0.81224E-05   -0.16467E-02  1600   0.346E-01    0.141E-01
DAV:   6    -0.674652119152E+03    0.21906E-03   -0.22862E-03  1680   0.176E-01    0.699E-02
DAV:   7    -0.674652124199E+03   -0.50468E-05   -0.85071E-04  1688   0.105E-01    0.346E-02
DAV:   8    -0.674652123867E+03    0.33183E-06   -0.13873E-04  1384   0.592E-02    0.149E-02
DAV:   9    -0.674652137585E+03   -0.13718E-04   -0.75959E-05  1304   0.246E-02    0.115E-02
DAV:  10    -0.674652144309E+03   -0.67238E-05   -0.13727E-05   960   0.240E-02
   1 F= -.67465214E+03 E0= -.67465214E+03  d E =-.146781E-29
```

This is critic2's table, with the atoms in order of atomic number. Volumes are in bohr³, each of 0.14818 Å³. The last column has the valence electrons in each basin, and the columns cp, ncp and mult, which label the sites, aren't used. Nor are Pop and Lap, the sums of the whole density and its Laplacian, which the cusps spoil.

```
* Integrated atomic properties
# Integrable properties 1 to 4
# Id   cp   ncp   Name  Z   mult     Volume            Pop             Lap          electrons
  1    1    1      O    8   --   1.37739819E+02  9.67162964E+00  7.28627087E-02  7.65297529E+00
  2    2    2      O    8   --   1.43792723E+02  9.68600881E+00 -6.12547478E-01  7.65467836E+00
  3    3    3      O    8   --   1.20601739E+02  9.66247661E+00  2.03898377E-01  7.65107313E+00
  4    4    4      Si   14  --   4.88616298E+01  1.16122571E+01 -1.05889649E-01  1.56859289E+00
  5    5    5      Si   14  --   4.94134835E+01  1.15477816E+01 -6.92397769E-02  1.56278290E+00
  6    6    6      Si   14  --   6.20057023E+01  1.17045568E+01  8.57338536E-02  1.97435746E+00
  7    7    7      Si   14  --   4.97449807E+01  1.20203007E+01  3.87106818E-01  1.57452528E+00
  8    8    8      Si   14  --   4.96170977E+01  1.15976270E+01 -6.04367877E-02  1.57268874E+00
  9    9    9      Si   14  --   6.24214642E+01  1.18304276E+01 -1.29503436E-01  1.95990150E+00
  10   10   10     Si   14  --   4.87405926E+01  1.14211753E+01  4.89111896E-02  1.57195277E+00
  11   11   11     Si   14  --   5.03646410E+01  1.12977908E+01 -1.22120251E-01  1.57344521E+00
  12   12   12     Si   14  --   6.34480429E+01  1.18955185E+01  6.30037107E-02  1.96769383E+00
  13   13   13     Se   34  --   2.15736527E+02  3.35401267E+01 -1.62589028E-01  7.06504809E+00
  14   14   14     Se   34  --   3.05046671E+02  3.36024921E+01  8.96625954E-02  7.06611519E+00
  15   15   15     Se   34  --   2.13341404E+02  3.35194522E+01  3.53902025E-02  7.06194982E+00
  16   16   16     Se   34  --   2.66922084E+02  3.64670356E+01 -1.98840067E-01  7.01839968E+00
  17   17   17     Se   34  --   2.11486519E+02  3.34544609E+01  7.62915267E-02  6.99826536E+00
  18   18   18     Se   34  --   2.28123012E+02  3.35172361E+01 -2.83002814E-01  7.02013783E+00
  19   19   19     Se   34  --   1.99327880E+02  3.39360077E+01 -4.86697112E-02  6.92297893E+00
  20   20   20     Se   34  --   2.10075416E+02  3.41608291E+01  8.00132659E-01  6.94882750E+00
  21   21   21     Se   34  --   2.52627920E+02  3.40274940E+01  4.99216469E-02  7.06233471E+00
  22   22   22     Se   34  --   2.50088778E+02  4.24113355E+01 -1.02572192E-01  7.07029512E+00
  23   23   23     Se   34  --   3.10013290E+02  3.50122759E+01  3.68363907E-02  7.06002411E+00
  24   24   24     Se   34  --   2.42363161E+02  4.93054107E+01 -1.73035425E+00  7.06712016E+00
  25   25   25     Se   34  --   2.99555128E+02  3.34416129E+01  1.52639319E-01  7.00881392E+00
  26   26   26     Se   34  --   2.98056062E+02  3.36390556E+01 -2.03176098E-01  7.01962268E+00
  27   27   27     Se   34  --   2.20224150E+02  3.43377406E+01  9.87496298E-02  7.02004987E+00
  28   28   28     Se   34  --   1.85512581E+02  3.73733115E+01 -1.99058175E+00  6.93247124E+00
  29   29   29     Se   34  --   2.03893701E+02  3.57639883E+01  7.15733698E-01  6.93338408E+00
  30   30   30     Se   34  --   2.77168934E+02  3.59835142E+01 -2.00464837E-01  7.05677342E+00
  31   31   31     Se   34  --   2.07635632E+02  3.40607311E+01  1.85688081E-01  7.05432686E+00
  32   32   32     Se   34  --   3.19034079E+02  3.54797277E+01 -3.57042718E-01  7.05629145E+00
  33   33   33     Se   34  --   2.20419843E+02  3.44569794E+01  3.59075697E-01  7.06470961E+00
  34   34   34     Se   34  --   2.46179835E+02  3.62158185E+01 -7.50761990E-01  7.00702515E+00
  35   35   35     Se   34  --   2.04924287E+02  3.47430519E+01 -2.36454400E-01  7.01270052E+00
  36   36   36     Se   34  --   2.14072953E+02  3.35345695E+01 -3.55974933E-02  7.02110527E+00
  37   37   37     Se   34  --   1.98943817E+02  3.52442167E+01  2.13347520E-02  6.92543909E+00
  38   38   38     Se   34  --   2.03451545E+02  3.43614392E+01  3.69072049E-01  6.94679442E+00
  39   39   39     Se   34  --   2.45951191E+02  3.42201174E+01  3.06440273E-01  7.05816826E+00
  40   40   40     Zr   40  --   9.35171251E+01  3.63991832E+01  1.92288969E-02  1.00361820E+01
  41   41   41     Zr   40  --   9.21282113E+01  3.64148826E+01  1.92988727E-02  1.00450519E+01
  42   42   42     Zr   40  --   9.27649244E+01  5.07443113E+01  2.95998002E+00  1.00357713E+01
  43   43   43     Zr   40  --   9.13692817E+01  3.95212767E+01  2.28953648E-01  1.00415312E+01
  44   44   44     Zr   40  --   9.38034062E+01  3.73576200E+01  6.10782773E-02  1.00343967E+01
  45   45   45     Zr   40  --   9.24098104E+01  3.65085380E+01 -5.68871706E-02  1.00432261E+01
  46    --   --    ??   --  --   2.61486713E-02  2.17768929E-06  9.70700449E-03  2.12614986E-06
------------------------------------------------------------------------------------------------
  Sum                            7.89294722E+03  1.32670340E+03 -7.51353320E-12  2.88000001E+02
```

critic2 took 13.3 s, reading the grids included, with 16 threads (Intel(R) Xeon(R) Processor).

The basins hold 288.000 of the cell's 288 valence electrons, and fill 1169.61 of its 1169.61 Å³. An atom's charge is the valence count that the calculation gives it, less the electrons N in its basin. Its radius is that of a sphere of the basin's volume.

| Site | Atoms | Fractional position | Valence | N | Charge (e) | Volume (Å³) | Radius (Å) |
| --- | --- | --- | --- | --- | --- | --- | --- |
| Zr1 | 1 | 0.564 0.128 0.923 | 12 | 10.036 | +1.964 | 13.86 | 1.49 |
| Zr2 | 1 | 0.024 0.048 0.086 | 12 | 10.045 | +1.955 | 13.65 | 1.48 |
| Zr3 | 1 | 0.873 0.746 0.512 | 12 | 10.036 | +1.964 | 13.75 | 1.49 |
| Zr4 | 1 | 0.335 0.671 0.677 | 12 | 10.041 | +1.959 | 13.54 | 1.48 |
| Zr5 | 1 | 0.765 0.530 0.198 | 12 | 10.034 | +1.966 | 13.90 | 1.49 |
| Zr6 | 1 | 0.194 0.388 0.339 | 12 | 10.043 | +1.957 | 13.69 | 1.48 |
| Si1 | 1 | 0.239 0.477 0.028 | 4 | 1.569 | +2.431 | 7.24 | 1.20 |
| Si2 | 1 | 0.108 0.216 0.761 | 4 | 1.563 | +2.437 | 7.32 | 1.20 |
| Si3 | 1 | 0.543 0.086 0.217 | 4 | 1.974 | +2.026 | 9.19 | 1.30 |
| Si4 | 1 | 0.004 0.009 0.772 | 4 | 1.575 | +2.425 | 7.37 | 1.21 |
| Si5 | 1 | 0.490 0.979 0.453 | 4 | 1.573 | +2.427 | 7.35 | 1.21 |
| Si6 | 1 | 0.770 0.540 0.772 | 4 | 1.960 | +2.040 | 9.25 | 1.30 |
| Si7 | 1 | 0.415 0.831 0.350 | 4 | 1.572 | +2.428 | 7.22 | 1.20 |
| Si8 | 1 | 0.341 0.682 0.060 | 4 | 1.573 | +2.427 | 7.46 | 1.21 |
| Si9 | 1 | 0.685 0.370 0.473 | 4 | 1.968 | +2.032 | 9.40 | 1.31 |
| Se1 | 1 | 0.213 0.427 0.126 | 6 | 7.065 | -1.065 | 31.97 | 1.97 |
| Se2 | 1 | 0.641 0.283 0.714 | 6 | 7.066 | -1.066 | 45.20 | 2.21 |
| Se3 | 1 | 0.120 0.240 0.865 | 6 | 7.062 | -1.062 | 31.61 | 1.96 |
| Se4 | 1 | 0.239 0.478 0.822 | 6 | 7.018 | -1.018 | 39.55 | 2.11 |
| Se5 | 1 | 0.588 0.177 0.136 | 6 | 6.998 | -0.998 | 31.34 | 1.96 |
| Se6 | 1 | 0.478 0.956 0.161 | 6 | 7.020 | -1.020 | 33.80 | 2.01 |
| Se7 | 1 | 0.094 0.188 0.005 | 6 | 6.923 | -0.923 | 29.54 | 1.92 |
| Se8 | 1 | 0.493 0.987 0.006 | 6 | 6.949 | -0.949 | 31.13 | 1.95 |
| Se9 | 1 | 0.710 0.420 0.974 | 6 | 7.062 | -1.062 | 37.44 | 2.08 |
| Se10 | 1 | 0.000 0.000 0.876 | 6 | 7.070 | -1.070 | 37.06 | 2.07 |
| Se11 | 1 | 0.037 0.074 0.460 | 6 | 7.060 | -1.060 | 45.94 | 2.22 |
| Se12 | 1 | 0.444 0.888 0.534 | 6 | 7.067 | -1.067 | 35.91 | 2.05 |
| Se13 | 1 | 0.178 0.357 0.539 | 6 | 7.009 | -1.009 | 44.39 | 2.20 |
| Se14 | 1 | 0.846 0.692 0.777 | 6 | 7.020 | -1.020 | 44.17 | 2.19 |
| Se15 | 1 | 0.763 0.525 0.668 | 6 | 7.020 | -1.020 | 32.63 | 1.98 |
| Se16 | 1 | 0.892 0.784 0.637 | 6 | 6.933 | -0.933 | 27.49 | 1.87 |
| Se17 | 1 | 0.314 0.628 0.550 | 6 | 6.933 | -0.933 | 30.21 | 1.93 |
| Se18 | 1 | 0.466 0.932 0.731 | 6 | 7.057 | -1.057 | 41.07 | 2.14 |
| Se19 | 1 | 0.358 0.716 0.417 | 6 | 7.054 | -1.054 | 30.77 | 1.94 |
| Se20 | 1 | 0.883 0.767 0.031 | 6 | 7.056 | -1.056 | 47.28 | 2.24 |
| Se21 | 1 | 0.331 0.663 0.164 | 6 | 7.065 | -1.065 | 32.66 | 1.98 |
| Se22 | 1 | 0.052 0.103 0.284 | 6 | 7.007 | -1.007 | 36.48 | 2.06 |
| Se23 | 1 | 0.745 0.491 0.413 | 6 | 7.013 | -1.013 | 30.37 | 1.94 |
| Se24 | 1 | 0.634 0.269 0.393 | 6 | 7.021 | -1.021 | 31.72 | 1.96 |
| Se25 | 1 | 0.278 0.555 0.287 | 6 | 6.925 | -0.925 | 29.48 | 1.92 |
| Se26 | 1 | 0.680 0.361 0.250 | 6 | 6.947 | -0.947 | 30.15 | 1.93 |
| Se27 | 1 | 0.909 0.819 0.284 | 6 | 7.058 | -1.058 | 36.45 | 2.06 |
| O1 | 1 | 0.293 0.585 0.025 | 6 | 7.653 | -1.653 | 20.41 | 1.70 |
| O2 | 1 | 0.055 0.110 0.746 | 6 | 7.655 | -1.655 | 21.31 | 1.72 |
| O3 | 1 | 0.463 0.926 0.386 | 6 | 7.651 | -1.651 | 17.87 | 1.62 |

For an error bar the charges were found again in r²SCAN with lighter settings: 500 eV, a 4×1×1 mesh, a grid of 48×180×256 points and no rVV10.

```
* Integrated atomic properties
# Integrable properties 1 to 4
# Id   cp   ncp   Name  Z   mult     Volume            Pop             Lap          electrons
  1    1    1      O    8   --   1.35744083E+02  9.62223176E+00  6.36783108E-02  7.63933220E+00
  2    2    2      O    8   --   1.41548679E+02  9.70082805E+00  7.63635876E-01  7.64134220E+00
  3    3    3      O    8   --   1.19570902E+02  9.70805288E+00  5.01055708E-01  7.64139520E+00
  4    4    4      Si   14  --   4.95587384E+01  1.14573528E+01 -3.35569815E-01  1.57741773E+00
  5    5    5      Si   14  --   5.01178877E+01  1.17482908E+01 -3.46312413E-01  1.57128906E+00
  6    6    6      Si   14  --   6.24346730E+01  1.15669897E+01 -1.19779256E-01  1.97505721E+00
  7    7    7      Si   14  --   5.05641112E+01  1.10110324E+01  1.36099156E+00  1.58437978E+00
  8    8    8      Si   14  --   5.00947894E+01  1.15009084E+01 -4.63597986E-01  1.58053783E+00
  9    9    9      Si   14  --   6.26992982E+01  1.17344592E+01 -1.03183558E-01  1.96427857E+00
  10   10   10     Si   14  --   4.91607996E+01  1.10274931E+01 -2.69881307E-02  1.57776120E+00
  11   11   11     Si   14  --   5.11744560E+01  1.10803582E+01 -2.27617037E-01  1.58576141E+00
  12   12   12     Si   14  --   6.44086315E+01  1.18435292E+01 -4.34202649E-02  1.97819275E+00
  13   13   13     Se   34  --   2.15597807E+02  3.43038577E+01  3.05125640E-01  7.06198344E+00
  14   14   14     Se   34  --   3.05607988E+02  3.68440999E+01  4.96664919E-01  7.06744739E+00
  15   15   15     Se   34  --   2.12771891E+02  3.36870522E+01 -1.07682714E+00  7.05476382E+00
  16   16   16     Se   34  --   2.67160232E+02  3.34347555E+01 -2.00865731E-02  7.02368950E+00
  17   17   17     Se   34  --   2.11004835E+02  3.48093510E+01 -6.46618140E-01  6.99513346E+00
  18   18   18     Se   34  --   2.27124265E+02  3.70873985E+01  4.31185528E-02  7.00895536E+00
  19   19   19     Se   34  --   1.98898408E+02  3.36330924E+01  4.35942057E-01  6.91910489E+00
  20   20   20     Se   34  --   2.09748553E+02  3.33001916E+01  8.49299243E-01  6.94551581E+00
  21   21   21     Se   34  --   2.53615693E+02  3.34068688E+01 -2.45300145E-01  7.06652996E+00
  22   22   22     Se   34  --   2.50124465E+02  5.02879943E+01 -1.05573847E+00  7.06831660E+00
  23   23   23     Se   34  --   3.09164370E+02  3.36527229E+01  1.81022593E-01  7.06157322E+00
  24   24   24     Se   34  --   2.42014129E+02  3.37987921E+01  2.50417500E+00  7.06146838E+00
  25   25   25     Se   34  --   2.99942756E+02  3.38996017E+01  3.21791849E-01  7.01075587E+00
  26   26   26     Se   34  --   2.97205049E+02  3.33903576E+01  2.07199151E-02  7.00980858E+00
  27   27   27     Se   34  --   2.19956708E+02  3.34810948E+01 -1.67662885E-01  7.01656108E+00
  28   28   28     Se   34  --   1.85624876E+02  3.58667331E+01 -1.75749270E-01  6.93046776E+00
  29   29   29     Se   34  --   2.03524527E+02  6.63819584E+01 -3.85066112E+00  6.92981122E+00
  30   30   30     Se   34  --   2.76805368E+02  3.43302079E+01 -1.13494233E-01  7.05694159E+00
  31   31   31     Se   34  --   2.07035453E+02  3.39888972E+01  5.68968198E-01  7.04901839E+00
  32   32   32     Se   34  --   3.18910861E+02  3.44567033E+01 -2.46938738E-01  7.05503384E+00
  33   33   33     Se   34  --   2.19769010E+02  3.51452901E+01  3.70106539E-01  7.05496979E+00
  34   34   34     Se   34  --   2.46715912E+02  3.33749478E+01 -1.15759677E-01  7.01666766E+00
  35   35   35     Se   34  --   2.04357256E+02  3.35597694E+01  2.04166492E-01  7.00674243E+00
  36   36   36     Se   34  --   2.12976072E+02  3.33484345E+01 -7.68884178E-02  7.01017507E+00
  37   37   37     Se   34  --   1.98554004E+02  3.34542625E+01 -7.02032773E-01  6.92169101E+00
  38   38   38     Se   34  --   2.02944933E+02  3.61877096E+01  7.29811291E-02  6.94293850E+00
  39   39   39     Se   34  --   2.46532922E+02  3.34266221E+01  1.02169073E-01  7.06042161E+00
  40   40   40     Zr   40  --   9.43860381E+01  3.71922481E+01 -2.52348865E-02  1.00421414E+01
  41   41   41     Zr   40  --   9.31749036E+01  3.69855786E+01 -8.12430154E-02  1.00527864E+01
  42   42   42     Zr   40  --   9.36727631E+01  3.69882624E+01  1.07975594E-01  1.00421206E+01
  43   43   43     Zr   40  --   9.21796212E+01  3.63871635E+01  1.11251128E+00  1.00481154E+01
  44   44   44     Zr   40  --   9.46444206E+01  3.61409872E+01 -4.39334073E-03  1.00406536E+01
  45   45   45     Zr   40  --   9.33836592E+01  3.64438636E+01 -1.39717071E-01  1.00509042E+01
  46    --   --    ??   --  --   7.40423626E-01  5.21699575E-05  2.47148329E-02  4.88345206E-05
------------------------------------------------------------------------------------------------
  Sum                            7.89294722E+03  1.32467845E+03  3.38322079E-12  2.88000002E+02
```

critic2 took 6.3 s, reading the grids included, with 16 threads (Intel(R) Xeon(R) Processor).

Then they were found with those settings in the hybrid HSE06.

```
       N       E                     dE             d eps       ncg     rms          rms(c)
DAV:   1    -0.316161404601E+03   -0.31616E+03   -0.12400E+01  1216   0.996E+00    0.329E+00
DAV:   2    -0.316282468448E+03   -0.12106E+00   -0.54563E-01  1616   0.206E+00    0.293E+00
DAV:   3    -0.316282420175E+03    0.48273E-04   -0.43205E-02  1536   0.551E-01    0.230E+00
DAV:   4    -0.316282860577E+03   -0.44040E-03   -0.19219E-02  1376   0.331E-01    0.179E+00
DAV:   5    -0.316286216040E+03   -0.33555E-02   -0.11114E-02  1504   0.264E-01    0.140E+00
DAV:   6    -0.316289761005E+03   -0.35450E-02   -0.38626E-03  1184   0.157E-01    0.107E+00
DAV:   7    -0.316293172317E+03   -0.34113E-02   -0.19948E-03   720   0.120E-01    0.836E-01
DAV:   8    -0.316295020152E+03   -0.18478E-02   -0.11989E-03   800   0.117E-01    0.646E-01
DAV:   9    -0.316296160565E+03   -0.11404E-02   -0.78357E-04   720   0.104E-01    0.499E-01
DAV:  10    -0.316296861154E+03   -0.70059E-03   -0.48352E-04   720   0.849E-02    0.385E-01
DAV:  11    -0.316297346585E+03   -0.48543E-03   -0.30057E-04   720   0.720E-02    0.298E-01
DAV:  12    -0.316297688447E+03   -0.34186E-03   -0.19279E-04   672   0.576E-02    0.231E-01
DAV:  13    -0.316297961217E+03   -0.27277E-03   -0.13007E-04   672   0.511E-02    0.178E-01
DAV:  14    -0.316298174333E+03   -0.21312E-03   -0.21090E-04   752   0.478E-02
   1 F= -.31629817E+03 E0= -.31629817E+03  d E =-.124001E-26
```

```
* Integrated atomic properties
# Integrable properties 1 to 4
# Id   cp   ncp   Name  Z   mult     Volume            Pop             Lap          electrons
  1    1    1      O    8   --   1.35714168E+02  9.62324155E+00  5.79754412E-02  7.64049039E+00
  2    2    2      O    8   --   1.41563048E+02  9.70198742E+00  7.94778313E-01  7.64238258E+00
  3    3    3      O    8   --   1.19464621E+02  9.70873539E+00  4.84222085E-01  7.64219603E+00
  4    4    4      Si   14  --   4.97197226E+01  1.14719363E+01 -3.42446569E-01  1.59176473E+00
  5    5    5      Si   14  --   5.02411691E+01  1.17611676E+01 -3.81666492E-01  1.58393464E+00
  6    6    6      Si   14  --   6.23594045E+01  1.15766305E+01 -8.42480165E-02  1.98456391E+00
  7    7    7      Si   14  --   5.07142156E+01  1.10250846E+01  1.49071492E+00  1.59814601E+00
  8    8    8      Si   14  --   5.02736629E+01  1.15156193E+01 -4.54763700E-01  1.59505013E+00
  9    9    9      Si   14  --   6.26168521E+01  1.17448534E+01 -1.12271229E-01  1.97455176E+00
  10   10   10     Si   14  --   4.93188911E+01  1.10406992E+01 -2.24461127E-02  1.59077477E+00
  11   11   11     Si   14  --   5.13045173E+01  1.10935659E+01 -2.22512620E-01  1.59876277E+00
  12   12   12     Si   14  --   6.43561337E+01  1.18557080E+01 -3.49387373E-02  1.99031907E+00
  13   13   13     Se   34  --   2.15606188E+02  3.43050927E+01  3.20968938E-01  7.06313436E+00
  14   14   14     Se   34  --   3.05500276E+02  3.68346750E+01  4.91777428E-01  7.05842835E+00
  15   15   15     Se   34  --   2.12886579E+02  3.36907544E+01 -1.07581050E+00  7.05805188E+00
  16   16   16     Se   34  --   2.67064948E+02  3.34288670E+01 -2.28858444E-02  7.01818105E+00
  17   17   17     Se   34  --   2.11025352E+02  3.48127343E+01 -6.61742612E-01  6.99825512E+00
  18   18   18     Se   34  --   2.27258846E+02  3.70920760E+01  4.15905982E-03  7.01351688E+00
  19   19   19     Se   34  --   1.99113570E+02  3.36492640E+01  4.19964145E-01  6.93471139E+00
  20   20   20     Se   34  --   2.09870947E+02  3.33169373E+01  9.19070616E-01  6.96180262E+00
  21   21   21     Se   34  --   2.53353203E+02  3.33988003E+01 -2.31780202E-01  7.05849031E+00
  22   22   22     Se   34  --   2.50059967E+02  5.02900135E+01 -1.24546919E+00  7.07018463E+00
  23   23   23     Se   34  --   3.09560777E+02  3.36445342E+01  1.52725339E-01  7.05404303E+00
  24   24   24     Se   34  --   2.41904084E+02  3.37993707E+01  2.41130116E+00  7.06195293E+00
  25   25   25     Se   34  --   2.99921217E+02  3.38945360E+01  2.78954410E-01  7.00692447E+00
  26   26   26     Se   34  --   2.97698213E+02  3.33939613E+01 -1.77829389E-03  7.01390748E+00
  27   27   27     Se   34  --   2.19952354E+02  3.34841663E+01 -1.61718014E-01  7.01959353E+00
  28   28   28     Se   34  --   1.85826396E+02  3.58841109E+01 -1.86068667E-01  6.94732296E+00
  29   29   29     Se   34  --   2.03771940E+02  6.63975107E+01 -3.79270826E+00  6.94505651E+00
  30   30   30     Se   34  --   2.76461484E+02  3.43220860E+01 -9.64554977E-02  7.04833989E+00
  31   31   31     Se   34  --   2.07168648E+02  3.39931830E+01  5.87160131E-01  7.05311686E+00
  32   32   32     Se   34  --   3.18967691E+02  3.44474011E+01 -2.16867780E-01  7.04664419E+00
  33   33   33     Se   34  --   2.19857292E+02  3.51486718E+01  3.71661356E-01  7.05832946E+00
  34   34   34     Se   34  --   2.46804634E+02  3.33706016E+01 -1.27032293E-01  7.01241368E+00
  35   35   35     Se   34  --   2.04262697E+02  3.35610834E+01  1.72791957E-01  7.00817041E+00
  36   36   36     Se   34  --   2.13058150E+02  3.33534531E+01 -7.99016573E-02  7.01530997E+00
  37   37   37     Se   34  --   1.98767358E+02  3.34701404E+01 -6.33230014E-01  6.93736066E+00
  38   38   38     Se   34  --   2.03174135E+02  3.62038939E+01  5.40430697E-02  6.95886922E+00
  39   39   39     Se   34  --   2.46355222E+02  3.34173601E+01  9.48036614E-02  7.05136562E+00
  40   40   40     Zr   40  --   9.40520900E+01  3.71624073E+01 -7.10317605E-03  1.00121201E+01
  41   41   41     Zr   40  --   9.28142582E+01  3.69545103E+01 -8.49591893E-02  1.00216911E+01
  42   42   42     Zr   40  --   9.33253154E+01  3.69584303E+01  5.41234114E-03  1.00122420E+01
  43   43   43     Zr   40  --   9.18334022E+01  3.63562230E+01  1.27407708E+00  1.00173847E+01
  44   44   44     Zr   40  --   9.43027135E+01  3.61103042E+01 -7.50242576E-05  1.00104839E+01
  45   45   45     Zr   40  --   9.30189335E+01  3.64122952E+01 -1.43157979E-01  1.00196189E+01
  46    --   --    ??   --  --   7.01937276E-01  4.67518054E-05  3.74762178E-02  4.68864009E-05
------------------------------------------------------------------------------------------------
  Sum                            7.89294722E+03  1.32467873E+03  4.89711743E-12  2.88000002E+02
```

The error bar is the root of the sum of the squares of the two changes in each element's mean. It covers the settings and the choice between these two functionals, and not the choice of how to divide space.

| Element | First run (e) | Lighter settings (e) | HSE06 (e) | ± |
| --- | --- | --- | --- | --- |
| Zr | +1.961 | +1.954 | +1.984 | 0.031 |
| Si | +2.297 | +2.289 | +2.277 | 0.015 |
| Se | -1.018 | -1.015 | -1.018 | 0.004 |
| O | -1.653 | -1.641 | -1.642 | 0.012 |

Hirshfeld's rule divides space otherwise. It shares the density at each point among the atoms in proportion to their free, neutral densities, and usually gives smaller charges. Here it was applied to the smooth valence density of the first run.

```
* Integrated atomic properties
# Integrable properties 1 to 4
# Id   cp   ncp   Name  Z   mult     Volume            Pop             Lap          electrons
  1    1    1      O    8   --   7.08591343E+01  8.29292978E+00 -2.98021309E+00  6.25334571E+00
  2    2    2      O    8   --   7.22114848E+01  8.30538210E+00 -2.98771064E+00  6.25276996E+00
  3    3    3      O    8   --   6.46440317E+01  8.28615126E+00 -2.97919186E+00  6.25419857E+00
  4    4    4      Si   14  --   1.50508689E+02  1.37711599E+01  2.79551399E+00  3.71050149E+00
  5    5    5      Si   14  --   1.65996443E+02  1.37096803E+01  2.80566471E+00  3.70820230E+00
  6    6    6      Si   14  --   1.36657472E+02  1.35646914E+01  1.70886921E+00  3.80194413E+00
  7    7    7      Si   14  --   1.66140317E+02  1.41767901E+01  2.80373058E+00  3.71411537E+00
  8    8    8      Si   14  --   1.58291828E+02  1.37571886E+01  2.81894846E+00  3.71474291E+00
  9    9    9      Si   14  --   1.50302817E+02  1.37090848E+01  1.71732232E+00  3.80617459E+00
  10   10   10     Si   14  --   1.40701914E+02  1.35767216E+01  2.79465909E+00  3.71037091E+00
  11   11   11     Si   14  --   1.66436109E+02  1.34501925E+01  2.79570087E+00  3.70930348E+00
  12   12   12     Si   14  --   1.48270770E+02  1.37599407E+01  1.70843663E+00  3.79932622E+00
  13   13   13     Se   34  --   1.73146282E+02  3.25865768E+01 -1.08620338E+00  6.14017140E+00
  14   14   14     Se   34  --   2.43803393E+02  3.26161192E+01 -9.06625406E-01  6.09816857E+00
  15   15   15     Se   34  --   1.70192542E+02  3.25746962E+01 -1.09078125E+00  6.14653203E+00
  16   16   16     Se   34  --   2.15593052E+02  3.55306885E+01 -9.24035728E-01  6.09969327E+00
  17   17   17     Se   34  --   1.77474339E+02  3.25361858E+01 -1.01031192E+00  6.10779611E+00
  18   18   18     Se   34  --   1.88757633E+02  3.25971448E+01 -1.04791155E+00  6.12801590E+00
  19   19   19     Se   34  --   1.65263952E+02  3.31680713E+01 -1.07029116E+00  6.19151725E+00
  20   20   20     Se   34  --   1.74467960E+02  3.33807105E+01 -1.08574237E+00  6.20509133E+00
  21   21   21     Se   34  --   2.04290989E+02  3.30431863E+01 -9.08675116E-01  6.09653633E+00
  22   22   22     Se   34  --   2.02653416E+02  4.14547543E+01 -1.11088005E+00  6.14288742E+00
  23   23   23     Se   34  --   2.48894495E+02  3.40393019E+01 -8.87456343E-01  6.10521957E+00
  24   24   24     Se   34  --   1.95137788E+02  4.83533069E+01 -1.12660233E+00  6.14421976E+00
  25   25   25     Se   34  --   2.48089232E+02  3.25128062E+01 -9.04171660E-01  6.09725173E+00
  26   26   26     Se   34  --   2.50212906E+02  3.27128752E+01 -1.03900887E+00  6.12142296E+00
  27   27   27     Se   34  --   1.84492220E+02  3.34159480E+01 -1.02272828E+00  6.12575484E+00
  28   28   28     Se   34  --   1.55003618E+02  3.66008552E+01 -1.09079192E+00  6.19802730E+00
  29   29   29     Se   34  --   1.67836491E+02  3.49916292E+01 -1.08045892E+00  6.19624842E+00
  30   30   30     Se   34  --   2.17718695E+02  3.49979777E+01 -9.27951262E-01  6.09016659E+00
  31   31   31     Se   34  --   1.65600645E+02  3.31131845E+01 -1.10127768E+00  6.13701664E+00
  32   32   32     Se   34  --   2.53402486E+02  3.44948791E+01 -9.22585930E-01  6.08977074E+00
  33   33   33     Se   34  --   1.76117088E+02  3.35084790E+01 -1.09605503E+00  6.14553713E+00
  34   34   34     Se   34  --   1.99734210E+02  3.52760082E+01 -9.42388040E-01  6.08475191E+00
  35   35   35     Se   34  --   1.68777406E+02  3.38159417E+01 -1.04879586E+00  6.11314286E+00
  36   36   36     Se   34  --   1.76711747E+02  3.26163751E+01 -1.04601281E+00  6.13100351E+00
  37   37   37     Se   34  --   1.63428166E+02  3.44732062E+01 -1.07939949E+00  6.19094164E+00
  38   38   38     Se   34  --   1.65960966E+02  3.35778070E+01 -1.09454843E+00  6.19955276E+00
  39   39   39     Se   34  --   2.00613828E+02  3.32369250E+01 -9.02986853E-01  6.09342160E+00
  40   40   40     Zr   40  --   1.77088762E+02  3.80905763E+01  2.44636099E+00  1.16509217E+01
  41   41   41     Zr   40  --   1.73764017E+02  3.81113838E+01  2.39260351E+00  1.16638275E+01
  42   42   42     Zr   40  --   1.75043632E+02  5.24407279E+01  2.46802187E+00  1.16548797E+01
  43   43   43     Zr   40  --   1.73172414E+02  4.12207563E+01  2.41558665E+00  1.16626932E+01
  44   44   44     Zr   40  --   1.76969460E+02  3.90488934E+01  2.43286465E+00  1.16497950E+01
  45   45   45     Zr   40  --   1.72512383E+02  3.82055047E+01  2.39750970E+00  1.16630287E+01
------------------------------------------------------------------------------------------------
  Sum                            7.89294722E+03  1.32670340E+03  2.81992385E-09  2.88000001E+02
```

critic2 took 22.1 s, reading the grids included, with 16 threads (Intel(R) Xeon(R) Processor).

| Element | Valence | Mean N | Hirshfeld charge (e) | Bader charge (e) |
| --- | --- | --- | --- | --- |
| Zr | 12 | 11.658 | +0.342 | +1.961 |
| Si | 4 | 3.742 | +0.258 | +2.297 |
| Se | 6 | 6.134 | -0.134 | -1.018 |
| O | 6 | 6.253 | -0.253 | -1.653 |

The nominal charges are oxidation states that were assumed with the composition, and not calculated, so they need not be this structure's. Against them the mean Bader charges are Zr +1.96 for +4 (49%), Si +2.30 for +4 (57%), Se -1.02 for -2 (51%) and O -1.65 for -2 (83%).

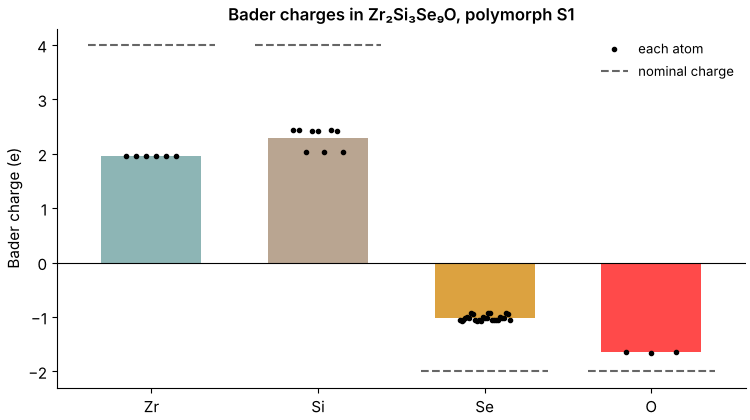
The Bader charge of each atom (dots) and each element's mean (bars), with the assumed nominal charges (dashed).

Neighbours are pairs with no third atom in the sphere that they span, and within 1.2 times either atom's nearest distance, with each distance scaled by the two covalent radii. A contact with under a fifth of the density of the densest one between the same elements is left out, as is one whose line dips twice. Along each pair's straight line the density of all electrons was interpolated, and its least value found. That lies close to the bond critical point of an unbent bond. It is low where closed shells touch, and higher where electrons are shared. Its place divides the distance into two radii.

| Pair | Distance (Å) | In the cell | Least density (e/Å³) | First radius (Å) | Second radius (Å) |
| --- | --- | --- | --- | --- | --- |
| Si2–O2 | 1.623 | 1 | 1.036 | 0.68 | 0.94 |
| Si8–O1 | 1.626 | 1 | 1.028 | 0.68 | 0.94 |
| Si7–O3 | 1.628 | 1 | 1.024 | 0.68 | 0.94 |
| Si4–O2 | 1.629 | 1 | 1.017 | 0.68 | 0.94 |
| Si1–O1 | 1.631 | 1 | 1.013 | 0.69 | 0.95 |
| Si5–O3 | 1.633 | 1 | 1.009 | 0.69 | 0.95 |
| Si3–Se5 | 2.260 | 1 | 0.654 | 0.84 | 1.42 |
| Si5–Se12 | 2.260 | 1 | 0.659 | 0.84 | 1.42 |
| Si4–Se10 | 2.265 | 1 | 0.653 | 0.84 | 1.43 |
| Si9–Se23 | 2.265 | 1 | 0.649 | 0.84 | 1.43 |
| Si1–Se1 | 2.271 | 1 | 0.649 | 0.84 | 1.43 |
| Si6–Se15 | 2.272 | 1 | 0.641 | 0.84 | 1.43 |
| Si6–Se14 | 2.274 | 1 | 0.629 | 0.82 | 1.46 |
| Si8–Se21 | 2.275 | 1 | 0.650 | 0.82 | 1.46 |
| Si7–Se19 | 2.276 | 1 | 0.647 | 0.82 | 1.46 |
| Si2–Se3 | 2.281 | 1 | 0.646 | 0.82 | 1.46 |
| Si9–Se24 | 2.284 | 1 | 0.621 | 0.82 | 1.46 |
| Si3–Se6 | 2.285 | 1 | 0.619 | 0.82 | 1.46 |
| Si4–Se18 | 2.294 | 2 | 0.632 | 0.83 | 1.47 |
| Si2–Se2 | 2.295 | 2 | 0.629 | 0.83 | 1.47 |
| Si7–Se27 | 2.295 | 2 | 0.629 | 0.83 | 1.47 |
| Si1–Se9 | 2.296 | 2 | 0.628 | 0.83 | 1.47 |
| Si5–Se11 | 2.297 | 2 | 0.627 | 0.83 | 1.47 |
| Si8–Se20 | 2.300 | 2 | 0.627 | 0.83 | 1.47 |
| Si6–Se4 | 2.307 | 2 | 0.610 | 0.85 | 1.45 |
| Si9–Se13 | 2.311 | 2 | 0.607 | 0.86 | 1.46 |
| Si3–Se22 | 2.313 | 2 | 0.605 | 0.86 | 1.46 |
| Zr4–Se16 | 2.636 | 2 | 0.442 | 1.27 | 1.37 |
| Zr2–Se8 | 2.649 | 2 | 0.433 | 1.25 | 1.40 |
| Zr6–Se26 | 2.650 | 2 | 0.432 | 1.25 | 1.40 |
| Zr1–Se7 | 2.659 | 2 | 0.427 | 1.25 | 1.41 |
| Zr5–Se25 | 2.659 | 2 | 0.426 | 1.25 | 1.41 |
| Zr3–Se17 | 2.670 | 2 | 0.418 | 1.25 | 1.42 |
| Zr3–Se16 | 2.762 | 1 | 0.349 | 1.30 | 1.46 |
| Zr3–Se19 | 2.776 | 2 | 0.332 | 1.30 | 1.47 |
| Zr2–Se7 | 2.779 | 1 | 0.337 | 1.31 | 1.47 |
| Zr6–Se25 | 2.780 | 1 | 0.336 | 1.31 | 1.47 |
| Zr1–Se3 | 2.791 | 2 | 0.323 | 1.31 | 1.48 |
| Zr5–Se21 | 2.795 | 2 | 0.321 | 1.31 | 1.48 |
| Zr1–Se10 | 2.803 | 2 | 0.318 | 1.32 | 1.49 |
| Zr1–Se8 | 2.806 | 1 | 0.321 | 1.32 | 1.49 |
| Zr5–Se26 | 2.811 | 1 | 0.319 | 1.32 | 1.49 |
| Zr3–Se12 | 2.812 | 2 | 0.311 | 1.32 | 1.49 |
| Zr6–Se24 | 2.812 | 2 | 0.324 | 1.32 | 1.49 |
| Zr2–Se6 | 2.814 | 2 | 0.323 | 1.32 | 1.49 |
| Zr4–Se17 | 2.814 | 1 | 0.316 | 1.32 | 1.49 |
| Zr5–Se1 | 2.815 | 2 | 0.311 | 1.32 | 1.49 |
| Zr4–Se14 | 2.816 | 2 | 0.323 | 1.32 | 1.49 |
| Zr4–Se15 | 2.829 | 2 | 0.310 | 1.33 | 1.50 |
| Zr2–Se5 | 2.835 | 2 | 0.308 | 1.33 | 1.50 |
| Zr6–Se23 | 2.846 | 2 | 0.301 | 1.34 | 1.51 |
| Zr1–Zr1 | 3.583 | 1 | 0.120 | 1.79 | 1.79 |
| Zr2–Zr2 | 3.583 | 1 | 0.120 | 1.79 | 1.79 |
| Zr3–Zr3 | 3.583 | 1 | 0.119 | 1.79 | 1.79 |
| Zr4–Zr4 | 3.583 | 1 | 0.122 | 1.79 | 1.79 |
| Zr5–Zr5 | 3.583 | 1 | 0.120 | 1.79 | 1.79 |
| Zr6–Zr6 | 3.583 | 1 | 0.120 | 1.79 | 1.79 |

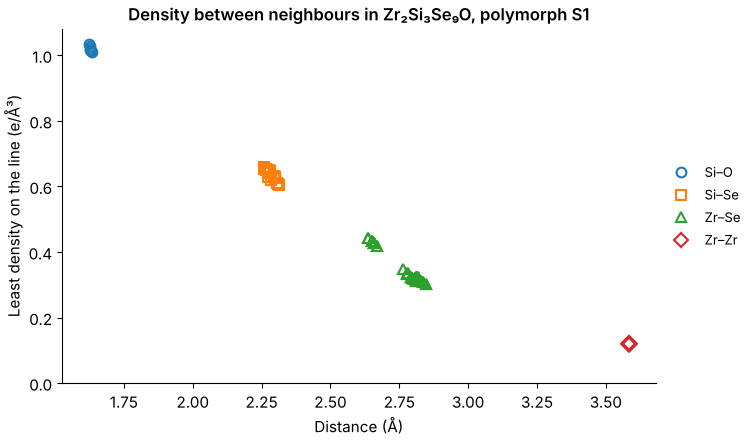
The least electron density on the straight line between each pair of neighbours, against their distance.

This is the density in e/Å³ along the densest contact of each pair of elements, against the share of the way from the first atom to the second.

| Share | Si–O, 1.62 Å | Si–Se, 2.26 Å | Zr–Se, 2.64 Å | Zr–Zr, 3.58 Å |
| --- | --- | --- | --- | --- |
| 0.15 | 35.3 | 12.3 | 11.7 | 4.83 |
| 0.20 | 14.6 | 3.37 | 5.12 | 2.22 |
| 0.25 | 5.75 | 1.19 | 3.05 | 0.863 |
| 0.30 | 2.44 | 0.732 | 1.67 | 0.343 |
| 0.35 | 1.33 | 0.661 | 0.914 | 0.182 |
| 0.40 | 1.05 | 0.666 | 0.57 | 0.136 |
| 0.45 | 1.08 | 0.691 | 0.454 | 0.124 |
| 0.50 | 1.26 | 0.739 | 0.451 | 0.122 |
| 0.55 | 1.56 | 0.818 | 0.516 | 0.124 |
| 0.60 | 2.01 | 0.938 | 0.64 | 0.136 |
| 0.65 | 2.64 | 1.13 | 0.828 | 0.182 |
| 0.70 | 3.5 | 1.57 | 1.11 | 0.343 |
| 0.75 | 4.62 | 3.07 | 1.73 | 0.862 |
| 0.80 | 5.95 | 9.25 | 4.29 | 2.22 |
| 0.85 | 8.12 | 33.2 | 17.5 | 4.83 |

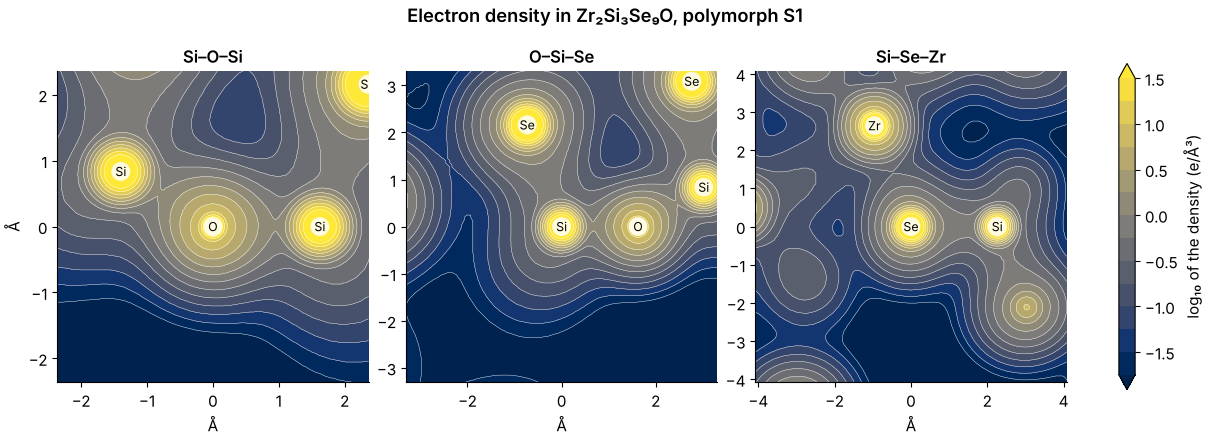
The density of all electrons in planes through Si–O–Si, O–Si–Se and Si–Se–Zr, with contours a quarter of a decade apart. Atoms within 0.35 Å of a plane are labelled.

The electron localisation function, ELF, is near 1 where electrons pair, 0.5 in a uniform gas, and near 0 between closed shells. It was found from the smooth valence orbitals on a grid of 24×96×140 points, so it is only qualitative near a nucleus, and means nothing inside the cores. These are its values along the same lines.

| Share | Si–O | Si–Se | Zr–Se | Zr–Zr |
| --- | --- | --- | --- | --- |
| 0.25 | 0.28 | 0.77 | 0.86 | 0.51 |
| 0.30 | 0.46 | 0.87 | 0.76 | 0.15 |
| 0.35 | 0.62 | 0.90 | 0.51 | 0.07 |
| 0.40 | 0.73 | 0.91 | 0.32 | 0.08 |
| 0.45 | 0.79 | 0.90 | 0.33 | 0.14 |
| 0.50 | 0.83 | 0.89 | 0.52 | 0.16 |
| 0.55 | 0.85 | 0.87 | 0.73 | 0.14 |
| 0.60 | 0.85 | 0.85 | 0.83 | 0.08 |
| 0.65 | 0.84 | 0.82 | 0.86 | 0.07 |
| 0.70 | 0.82 | 0.77 | 0.86 | 0.15 |
| 0.75 | 0.75 | 0.69 | 0.82 | 0.51 |

| Pair | Mean ELF where the density is least |
| --- | --- |
| Si–O | 0.76 |
| Si–Se | 0.90 |
| Zr–Se | 0.36 |
| Zr–Zr | 0.16 |

Only the outer shell of Si counts in this ELF, which raises it beside that element even where a bond is ionic. A high value there doesn't show covalent bonding.

Its maxima above 0.6 that lie over 0.45 Å from every nucleus mark bonding pairs, lone pairs, or the closed outer shell of an anion or a cation. One this close to a heavy atom can lie inside its core. In a void with almost no density the function is unreliable. Those over 0.5 Å beyond the nearest atom's covalent radius aren't listed. This is the highest beside each site.

| Nearest site | ELF | Fractional position | Distance (Å) | Next nearest | Its distance (Å) |
| --- | --- | --- | --- | --- | --- |
| Se11 | 0.94 | 0.042 0.094 0.500 | 0.90 | Si5 | 2.66 |
| Se27 | 0.94 | 0.875 0.760 0.271 | 0.91 | Si7 | 2.66 |
| Se12 | 0.94 | 0.458 0.917 0.571 | 0.91 | Si5 | 2.76 |
| Se20 | 0.94 | 0.917 0.812 0.057 | 0.89 | Si8 | 2.64 |
| Se18 | 0.94 | 0.417 0.875 0.743 | 0.91 | Si4 | 2.70 |
| Se2 | 0.94 | 0.667 0.344 0.721 | 0.93 | Si2 | 2.76 |
| Se9 | 0.94 | 0.667 0.365 0.979 | 0.84 | Si1 | 2.64 |
| Se10 | 0.94 | 0.958 0.938 0.886 | 0.98 | Si4 | 2.73 |
| Se1 | 0.94 | 0.167 0.365 0.121 | 0.94 | Si1 | 2.67 |
| Se22 | 0.94 | 0.042 0.052 0.307 | 0.93 | Si3 | 2.67 |
| Se13 | 0.94 | 0.208 0.406 0.564 | 0.91 | Si9 | 2.71 |
| Se4 | 0.94 | 0.250 0.510 0.857 | 0.90 | Si6 | 2.61 |
| Se23 | 0.94 | 0.792 0.542 0.429 | 0.83 | Si9 | 2.78 |
| Se5 | 0.94 | 0.625 0.240 0.136 | 0.94 | Si3 | 2.94 |
| Se15 | 0.94 | 0.750 0.469 0.650 | 0.93 | Si6 | 2.83 |
| Se21 | 0.94 | 0.375 0.719 0.186 | 0.96 | Si8 | 2.77 |
| Se14 | 0.93 | 0.875 0.719 0.814 | 0.91 | Si6 | 2.82 |
| Se3 | 0.93 | 0.167 0.292 0.879 | 0.83 | Si2 | 2.78 |
| Se6 | 0.93 | 0.458 0.906 0.179 | 0.85 | Si3 | 2.82 |
| Se19 | 0.93 | 0.333 0.667 0.400 | 0.82 | Si7 | 2.72 |
| Se24 | 0.93 | 0.625 0.208 0.400 | 0.93 | Si9 | 2.86 |
| Si2 | 0.92 | 0.917 0.240 0.743 | 0.90 | Se2 | 1.40 |
| Si4 | 0.92 | 0.792 0.979 0.757 | 0.89 | Se18 | 1.40 |
| Si1 | 0.91 | 0.042 0.458 0.007 | 0.86 | Se9 | 1.44 |
| Se7 | 0.91 | 0.125 0.240 0.021 | 0.85 | Zr1 | 3.21 |
| Se17 | 0.91 | 0.292 0.573 0.536 | 0.88 | Zr3 | 3.20 |
| Si8 | 0.91 | 0.125 0.708 0.050 | 0.94 | Se20 | 1.38 |
| Si7 | 0.91 | 0.625 0.833 0.329 | 0.88 | Se27 | 1.44 |
| Si5 | 0.91 | 0.708 0.010 0.457 | 0.87 | Se11 | 1.44 |
| Se25 | 0.91 | 0.292 0.604 0.307 | 0.85 | Se19 | 2.88 |
| Se8 | 0.91 | 0.458 0.927 0.993 | 0.93 | Se20 | 3.12 |
| Se26 | 0.91 | 0.667 0.312 0.229 | 0.86 | Se5 | 2.83 |
| Se16 | 0.91 | 0.917 0.833 0.657 | 0.84 | Se18 | 2.80 |
| Si3 | 0.90 | 0.750 0.094 0.243 | 0.92 | Se22 | 1.40 |
| Si9 | 0.90 | 0.875 0.365 0.500 | 0.91 | Se13 | 1.40 |
| Si6 | 0.90 | 0.958 0.521 0.793 | 0.90 | Se4 | 1.42 |
| Zr4 | 0.89 | 0.333 0.667 0.650 | 0.59 | Se17 | 2.23 |
| Zr6 | 0.89 | 0.083 0.396 0.357 | 0.59 | Se23 | 2.31 |
| Zr5 | 0.89 | 0.875 0.521 0.179 | 0.60 | Se1 | 2.27 |
| Zr2 | 0.88 | 0.042 0.073 0.064 | 0.61 | Se7 | 2.19 |
| Zr3 | 0.88 | 0.000 0.771 0.507 | 0.57 | Se12 | 2.30 |
| Zr1 | 0.88 | 0.583 0.104 0.943 | 0.57 | Se8 | 2.26 |
| O3 | 0.87 | 0.500 0.958 0.371 | 0.59 | Si5 | 1.79 |
| O1 | 0.87 | 0.250 0.594 0.000 | 0.58 | Si8 | 1.85 |
| O2 | 0.87 | 0.000 0.104 0.721 | 0.57 | Si4 | 1.83 |

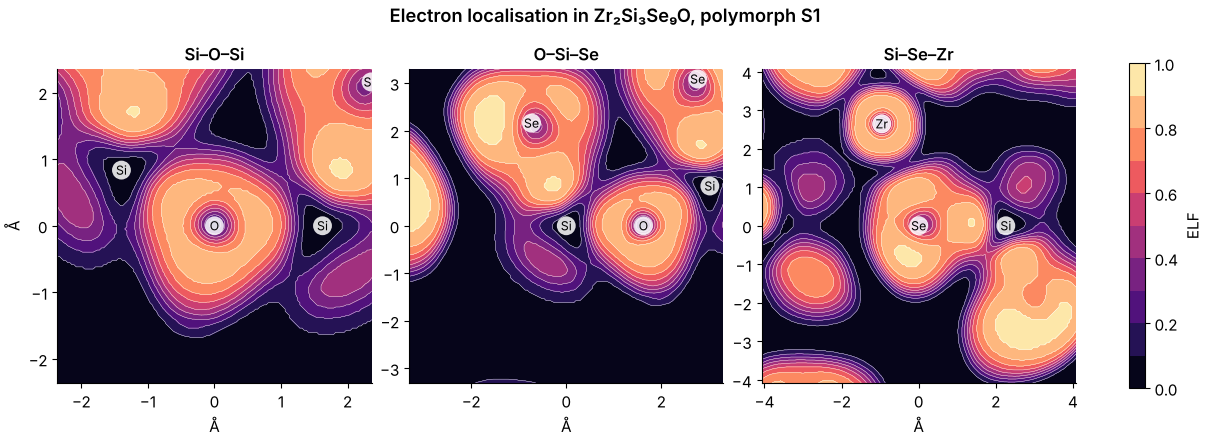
The electron localisation function of the valence electrons in planes through Si–O–Si, O–Si–Se and Si–Se–Zr. Atoms within 0.35 Å of a plane are labelled, and values inside their cores mean nothing. Any specks or ragged edges where the density is low are numerical noise.

VASP averages an electron's electrostatic energy in the smooth density over a small sphere round each nucleus. Between atoms of one element, a lower energy tends to bind the core electrons more tightly. It isn't a core level, which also feels exchange and correlation, and the true shape of the atom's own shells inside its sphere. So calculated core levels can split by more or less. These are VASP's values in eV, with the atoms in order of atomic number.

```
 average (electrostatic) potential at core
       1-122.6596       2-122.6240       3-122.6213       4 -90.6363       5 -90.6930
       6 -90.4111       7 -90.5388       8 -90.5448       9 -90.3706      10 -90.6493
      11 -90.6893      12 -90.4070      13 -59.2534      14 -59.5579      15 -59.4252
      16 -59.4876      17 -59.2051      18 -59.3377      19 -58.8514      20 -58.7712
      21 -59.4650      22 -59.2417      23 -59.3912      24 -59.1475      25 -59.5216
      26 -59.2702      27 -59.2079      28 -58.7911      29 -58.7403      30 -59.4239
      31 -59.3546      32 -59.5786      33 -59.4173      34 -59.5556      35 -59.2062
      36 -59.3277      37 -58.8754      38 -58.7811      39 -59.5062      40-111.9110
      41-111.7553      42-111.7941      43-111.7445      44-111.9441      45-111.7788
```

| Site | Energy at the core (eV) | Below the element's mean (eV) | Madelung potential of the Bader charges (V) | Of the nominal charges (V) |
| --- | --- | --- | --- | --- |
| Zr1 | -111.911 | +0.09 | -13.75 | -28.25 |
| Zr2 | -111.755 | -0.07 | -12.89 | -26.96 |
| Zr3 | -111.794 | -0.03 | -13.60 | -27.85 |
| Zr4 | -111.745 | -0.08 | -13.21 | -27.28 |
| Zr5 | -111.944 | +0.12 | -13.02 | -27.06 |
| Zr6 | -111.779 | -0.04 | -12.85 | -26.65 |
| Si1 | -90.636 | +0.09 | -21.92 | -34.04 |
| Si2 | -90.693 | +0.14 | -22.05 | -33.71 |
| Si3 | -90.411 | -0.14 | -14.80 | -28.73 |
| Si4 | -90.539 | -0.01 | -21.99 | -33.82 |
| Si5 | -90.545 | 0.00 | -21.69 | -32.90 |
| Si6 | -90.371 | -0.18 | -15.32 | -29.76 |
| Si7 | -90.649 | +0.10 | -21.22 | -32.55 |
| Si8 | -90.689 | +0.14 | -21.59 | -33.31 |
| Si9 | -90.407 | -0.14 | -16.31 | -32.03 |
| Se1 | -59.253 | +0.01 | +11.96 | +21.67 |
| Se2 | -59.558 | +0.31 | +10.21 | +18.41 |
| Se3 | -59.425 | +0.18 | +11.62 | +21.56 |
| Se4 | -59.488 | +0.24 | +10.10 | +19.95 |
| Se5 | -59.205 | -0.04 | +10.51 | +20.45 |
| Se6 | -59.338 | +0.09 | +11.24 | +22.28 |
| Se7 | -58.851 | -0.40 | +8.29 | +16.80 |
| Se8 | -58.771 | -0.48 | +8.33 | +17.02 |
| Se9 | -59.465 | +0.22 | +9.78 | +17.14 |
| Se10 | -59.242 | -0.01 | +11.75 | +21.73 |
| Se11 | -59.391 | +0.14 | +10.06 | +18.69 |
| Se12 | -59.148 | -0.10 | +11.97 | +22.46 |
| Se13 | -59.522 | +0.27 | +8.39 | +16.64 |
| Se14 | -59.270 | +0.02 | +10.94 | +21.79 |
| Se15 | -59.208 | -0.04 | +10.18 | +19.97 |
| Se16 | -58.791 | -0.46 | +8.22 | +17.25 |
| Se17 | -58.740 | -0.51 | +8.37 | +17.27 |
| Se18 | -59.424 | +0.18 | +9.90 | +17.83 |
| Se19 | -59.355 | +0.11 | +12.10 | +22.31 |
| Se20 | -59.579 | +0.33 | +10.22 | +18.22 |
| Se21 | -59.417 | +0.17 | +12.41 | +22.78 |
| Se22 | -59.556 | +0.31 | +10.33 | +21.59 |
| Se23 | -59.206 | -0.04 | +10.42 | +20.17 |
| Se24 | -59.328 | +0.08 | +10.33 | +20.85 |
| Se25 | -58.875 | -0.37 | +9.10 | +18.35 |
| Se26 | -58.781 | -0.47 | +9.39 | +19.15 |
| Se27 | -59.506 | +0.26 | +10.93 | +19.57 |
| O1 | -122.660 | +0.02 | +27.06 | +41.43 |
| O2 | -122.624 | -0.01 | +26.72 | +41.00 |
| O3 | -122.621 | -0.01 | +27.17 | +42.08 |

The Madelung potentials are Ewald sums over point charges at the other nuclei. A higher one binds electrons more tightly, but it leaves out the atom's own charge and the shapes of its neighbours, so it need not follow small shifts. Their energy, E = ½ Σ qV, is -10.93 eV per atom with the Bader charges and -34.80 with the nominal ones.
